# Charges and bonding: TlPPo3, polymorph S2

The nominal charges in TlPPo3 are Tl +1, P +5 and Po -2.

It is one ordered structure, in space group P1.

Bader's analysis divides space at the surfaces across which the electron density has no gradient, so that each nucleus has a basin. The basins were found in the density of all electrons, rebuilt from the projector-augmented waves, with the weights of Yu and Trinkle in critic2. The smooth valence density was then added up in them, since a grid can't resolve the cusps at the nuclei.

The cell has 40 atoms, and these vectors in Å, which fix the axes x, y and z and all fractional coordinates: a₁ = (6.4771, 0.0000, 0.0000); a₂ = (-3.1948, 13.2278, 0.0000); a₃ = (-0.2177, -2.3727, 16.1578). The density is that of r²SCAN+rVV10 in VASP at 600 eV, on a 5×3×2 mesh of k-points, and is tabulated on a grid of 96×200×240 points.

```
       N       E                     dE             d eps       ncg     rms          rms(c)
DAV:   1    -0.190402402280E+04   -0.19040E+04   -0.89374E+00 13128   0.173E+01    0.223E+00
DAV:   2    -0.190403807933E+04   -0.14057E-01   -0.13494E+00 16120   0.820E+00    0.224E+00
DAV:   3    -0.190404896153E+04   -0.10882E-01   -0.23298E-01 16472   0.245E+00    0.198E+00
DAV:   4    -0.190405372666E+04   -0.47651E-02   -0.57373E-02 17120   0.130E+00    0.823E-01
DAV:   5    -0.190405484054E+04   -0.11139E-02   -0.25709E-02 17048   0.967E-01    0.170E-01
DAV:   6    -0.190405461718E+04    0.22336E-03   -0.74333E-03 15896   0.734E-01    0.865E-02
DAV:   7    -0.190405455784E+04    0.59338E-04   -0.19393E-03 15336   0.266E-01    0.808E-02
DAV:   8    -0.190405457114E+04   -0.13302E-04   -0.45162E-04 15456   0.106E-01    0.198E-02
DAV:   9    -0.190405457982E+04   -0.86796E-05   -0.57360E-05 10288   0.627E-02
   1 F= -.19040546E+04 E0= -.19040249E+04  d E =-.592927E-01
```

This is critic2's table, with the atoms in order of atomic number. Volumes are in bohr³, each of 0.14818 Å³. The last column has the valence electrons in each basin, and the columns cp, ncp and mult, which label the sites, aren't used. Nor are Pop and Lap, the sums of the whole density and its Laplacian, which the cusps spoil.

```
* Integrated atomic properties
# Integrable properties 1 to 4
# Id   cp   ncp   Name  Z   mult     Volume            Pop             Lap          electrons
  1    1    1      P    15  --   1.42759474E+02  1.51866882E+01 -1.40812591E+00  5.20844466E+00
  2    2    2      P    15  --   1.43239784E+02  1.49195348E+01 -4.93075508E-01  5.21784620E+00
  3    3    3      P    15  --   1.44144727E+02  1.59426470E+01 -1.01884235E+01  5.19781658E+00
  4    4    4      P    15  --   1.45382457E+02  1.51315606E+01 -1.03170813E+00  5.20370687E+00
  5    5    5      P    15  --   1.43732585E+02  1.48294373E+01 -1.31374127E+00  5.21165969E+00
  6    6    6      P    15  --   1.45397005E+02  1.50339879E+01  1.78948841E+00  5.20761041E+00
  7    7    7      P    15  --   1.49002253E+02  1.52064766E+01  2.60981422E-01  5.19428735E+00
  8    8    8      P    15  --   1.53322144E+02  1.50607888E+01  1.42380644E-01  5.21926036E+00
  9    9    9      Tl   81  --   2.27991667E+02  7.40611932E+01  3.34645843E+00  1.45794688E+01
  10   10   10     Tl   81  --   2.02622032E+02  7.73966376E+01 -4.87642163E-01  1.46109882E+01
  11   11   11     Tl   81  --   2.38690154E+02  7.75459280E+01  1.10266162E+00  1.46433897E+01
  12   12   12     Tl   81  --   2.23514696E+02  7.44814015E+01  1.11218433E+00  1.45610103E+01
  13   13   13     Tl   81  --   2.18039050E+02  7.87419860E+01  6.31704869E-01  1.46292851E+01
  14   14   14     Tl   81  --   2.21473352E+02  7.48046065E+01  5.86101995E+00  1.46339401E+01
  15   15   15     Tl   81  --   2.06271827E+02  8.54118433E+01 -1.94696147E+00  1.46430409E+01
  16   16   16     Tl   81  --   2.40344448E+02  7.35506323E+01 -1.56645593E+00  1.45591845E+01
  17   17   17     Po   84  --   2.55538294E+02  8.35723347E+01  1.51055280E+02  1.80885690E+01
  18   18   18     Po   84  --   2.79481040E+02  7.79745655E+01 -9.73725519E+00  1.82567130E+01
  19   19   19     Po   84  --   2.72970089E+02  9.51605317E+01 -1.22135842E+01  1.79725919E+01
  20   20   20     Po   84  --   2.61593400E+02  7.99681344E+01  8.10562365E+00  1.79759052E+01
  21   21   21     Po   84  --   2.70925063E+02  8.87818434E+01 -4.36724168E+00  1.80585241E+01
  22   22   22     Po   84  --   2.51305991E+02  8.07894486E+01 -1.77756268E+00  1.79259714E+01
  23   23   23     Po   84  --   2.42384965E+02  7.72317965E+01  4.93878416E+00  1.79642730E+01
  24   24   24     Po   84  --   2.83870244E+02  7.85143784E+01 -5.01338018E+01  1.81481843E+01
  25   25   25     Po   84  --   2.61660575E+02  8.19974778E+01  2.94538879E-01  1.80040887E+01
  26   26   26     Po   84  --   2.57016207E+02  7.78406082E+01 -2.67226852E+00  1.79805602E+01
  27   27   27     Po   84  --   2.85506119E+02  8.12109329E+01  1.22672608E+00  1.81717256E+01
  28   28   28     Po   84  --   2.77250121E+02  7.89704837E+01  2.34242763E+00  1.81956843E+01
  29   29   29     Po   84  --   2.45334596E+02  3.38564410E+02 -8.89122916E+01  1.79764469E+01
  30   30   30     Po   84  --   2.68030010E+02  7.91007723E+01  2.93209976E+00  1.80552487E+01
  31   31   31     Po   84  --   2.58000880E+02  7.73436711E+01  8.75717059E+00  1.80103007E+01
  32   32   32     Po   84  --   2.65786938E+02  8.35421230E+01 -6.13200801E+00  1.80022605E+01
  33   33   33     Po   84  --   2.66239903E+02  8.01858706E+01  3.35865527E+00  1.82420114E+01
  34   34   34     Po   84  --   2.79237002E+02  8.03061927E+01  1.35396204E+00  1.79389456E+01
  35   35   35     Po   84  --   2.58478834E+02  8.09832588E+01 -1.34028760E+01  1.81258652E+01
  36   36   36     Po   84  --   2.94121533E+02  8.42064188E+01  3.35223616E+00  1.81767366E+01
  37   37   37     Po   84  --   2.61035349E+02  7.79736139E+01  6.55010597E+00  1.79988774E+01
  38   38   38     Po   84  --   2.36368687E+02  7.73040563E+01  4.37293706E-01  1.79183420E+01
  39   39   39     Po   84  --   2.98490415E+02  8.12074830E+01  2.73812352E-01  1.81862875E+01
  40   40   40     Po   84  --   2.65544377E+02  7.96341725E+01 -1.44057278E+00  1.81049484E+01
------------------------------------------------------------------------------------------------
  Sum                            9.34209829E+03  2.93966993E+03 -1.07663656E-10  5.92000001E+02
```

critic2 took 22.2 s, reading the grids included, with 16 threads (AMD EPYC).

The basins hold 592.000 of the cell's 592 valence electrons, and fill 1384.36 of its 1384.36 Å³. An atom's charge is the valence count that the calculation gives it, less the electrons N in its basin. Its radius is that of a sphere of the basin's volume.

| Site | Atoms | Fractional position | Valence | N | Charge (e) | Volume (Å³) | Radius (Å) |
| --- | --- | --- | --- | --- | --- | --- | --- |
| Tl1 | 1 | 0.295 0.054 0.848 | 15 | 14.579 | +0.421 | 33.78 | 2.01 |
| Tl2 | 1 | 0.922 0.524 0.937 | 15 | 14.611 | +0.389 | 30.03 | 1.93 |
| Tl3 | 1 | 0.252 0.120 0.640 | 15 | 14.643 | +0.357 | 35.37 | 2.04 |
| Tl4 | 1 | 0.968 0.607 0.165 | 15 | 14.561 | +0.439 | 33.12 | 1.99 |
| Tl5 | 1 | 0.415 0.637 0.638 | 15 | 14.629 | +0.371 | 32.31 | 1.98 |
| Tl6 | 1 | 0.443 0.587 0.270 | 15 | 14.634 | +0.366 | 32.82 | 1.99 |
| Tl7 | 1 | 0.386 0.559 0.828 | 15 | 14.643 | +0.357 | 30.57 | 1.94 |
| Tl8 | 1 | 0.713 0.097 0.261 | 15 | 14.559 | +0.441 | 35.62 | 2.04 |
| Po1 | 1 | 0.019 0.358 0.433 | 18 | 18.089 | -0.089 | 37.87 | 2.08 |
| Po2 | 1 | 0.659 0.604 0.460 | 18 | 18.257 | -0.257 | 41.41 | 2.15 |
| Po3 | 1 | 0.440 0.326 0.233 | 18 | 17.973 | +0.027 | 40.45 | 2.13 |
| Po4 | 1 | 0.644 0.293 0.836 | 18 | 17.976 | +0.024 | 38.76 | 2.10 |
| Po5 | 1 | 0.712 0.365 0.658 | 18 | 18.058 | -0.058 | 40.15 | 2.12 |
| Po6 | 1 | 0.471 0.064 0.055 | 18 | 17.926 | +0.074 | 37.24 | 2.07 |
| Po7 | 1 | 0.808 0.856 0.456 | 18 | 17.964 | +0.036 | 35.92 | 2.05 |
| Po8 | 1 | 0.428 0.114 0.448 | 18 | 18.148 | -0.148 | 42.07 | 2.16 |
| Po9 | 1 | 0.815 0.842 0.255 | 18 | 18.004 | -0.004 | 38.77 | 2.10 |
| Po10 | 1 | 0.503 0.829 0.852 | 18 | 17.981 | +0.019 | 38.09 | 2.09 |
| Po11 | 1 | 0.976 0.874 0.674 | 18 | 18.172 | -0.172 | 42.31 | 2.16 |
| Po12 | 1 | 0.871 0.586 0.743 | 18 | 18.196 | -0.196 | 41.08 | 2.14 |
| Po13 | 1 | 0.511 0.345 0.433 | 18 | 17.976 | +0.024 | 36.35 | 2.06 |
| Po14 | 1 | 0.149 0.598 0.450 | 18 | 18.055 | -0.055 | 39.72 | 2.12 |
| Po15 | 1 | 0.951 0.349 0.236 | 18 | 18.010 | -0.010 | 38.23 | 2.09 |
| Po16 | 1 | 0.146 0.299 0.835 | 18 | 18.002 | -0.002 | 39.39 | 2.11 |
| Po17 | 1 | 0.213 0.364 0.653 | 18 | 18.242 | -0.242 | 39.45 | 2.11 |
| Po18 | 1 | 0.974 0.065 0.047 | 18 | 17.939 | +0.061 | 41.38 | 2.15 |
| Po19 | 1 | 0.302 0.842 0.456 | 18 | 18.126 | -0.126 | 38.30 | 2.09 |
| Po20 | 1 | 0.924 0.093 0.466 | 18 | 18.177 | -0.177 | 43.58 | 2.18 |
| Po21 | 1 | 0.318 0.847 0.258 | 18 | 17.999 | +0.001 | 38.68 | 2.10 |
| Po22 | 1 | 0.993 0.812 0.852 | 18 | 17.918 | +0.082 | 35.03 | 2.03 |
| Po23 | 1 | 0.488 0.894 0.677 | 18 | 18.186 | -0.186 | 44.23 | 2.19 |
| Po24 | 1 | 0.475 0.569 0.044 | 18 | 18.105 | -0.105 | 39.35 | 2.11 |
| P1 | 1 | 0.334 0.859 0.086 | 5 | 5.208 | -0.208 | 21.15 | 1.72 |
| P2 | 1 | 0.608 0.264 0.006 | 5 | 5.218 | -0.218 | 21.23 | 1.72 |
| P3 | 1 | 0.404 0.356 0.067 | 5 | 5.198 | -0.198 | 21.36 | 1.72 |
| P4 | 1 | 0.541 0.772 0.020 | 5 | 5.204 | -0.204 | 21.54 | 1.73 |
| P5 | 1 | 0.838 0.858 0.085 | 5 | 5.212 | -0.212 | 21.30 | 1.72 |
| P6 | 1 | 0.108 0.264 0.005 | 5 | 5.208 | -0.208 | 21.55 | 1.73 |
| P7 | 1 | 0.908 0.361 0.061 | 5 | 5.194 | -0.194 | 22.08 | 1.74 |
| P8 | 1 | 0.039 0.764 0.027 | 5 | 5.219 | -0.219 | 22.72 | 1.76 |

For an error bar the charges were found again in r²SCAN with lighter settings: 500 eV, a 4×2×2 mesh, a grid of 80×162×200 points and no rVV10.

```
* Integrated atomic properties
# Integrable properties 1 to 4
# Id   cp   ncp   Name  Z   mult     Volume            Pop             Lap          electrons
  1    1    1      P    15  --   1.42977286E+02  1.54001483E+01 -1.90965900E-01  5.22290323E+00
  2    2    2      P    15  --   1.43341059E+02  1.52441037E+01  1.45816915E+00  5.22468597E+00
  3    3    3      P    15  --   1.44018337E+02  1.45461334E+01 -2.00303413E+00  5.19373402E+00
  4    4    4      P    15  --   1.45166954E+02  1.61621384E+01 -6.93074383E+00  5.19626543E+00
  5    5    5      P    15  --   1.43887682E+02  1.96242338E+01  1.16253224E+00  5.22513323E+00
  6    6    6      P    15  --   1.45461346E+02  1.52056714E+01  9.99981557E-01  5.21628065E+00
  7    7    7      P    15  --   1.49052822E+02  1.47089870E+01  3.05745149E+00  5.19798007E+00
  8    8    8      P    15  --   1.53056517E+02  1.52114316E+01 -2.97207764E+00  5.21005731E+00
  9    9    9      Tl   81  --   2.27540572E+02  7.42255477E+01 -1.63100995E+00  1.45739933E+01
  10   10   10     Tl   81  --   2.02575482E+02  7.46952175E+01 -1.70509000E+00  1.46077803E+01
  11   11   11     Tl   81  --   2.38459227E+02  7.84061025E+01 -3.07262121E+00  1.46373402E+01
  12   12   12     Tl   81  --   2.23357782E+02  7.55467551E+01 -8.99742916E-01  1.45562718E+01
  13   13   13     Tl   81  --   2.17832421E+02  7.52373401E+01 -5.88207482E-02  1.46205109E+01
  14   14   14     Tl   81  --   2.21322175E+02  7.80747818E+01 -7.30986332E+00  1.46306511E+01
  15   15   15     Tl   81  --   2.06269065E+02  7.44475836E+01 -1.78392042E+00  1.46407528E+01
  16   16   16     Tl   81  --   2.39914819E+02  8.28322092E+01  5.85224431E+00  1.45552822E+01
  17   17   17     Po   84  --   2.55983495E+02  7.71230232E+01  4.42696152E+00  1.81000532E+01
  18   18   18     Po   84  --   2.80529165E+02  9.18553205E+01  3.29721380E+01  1.82802987E+01
  19   19   19     Po   84  --   2.73136903E+02  7.89833012E+01 -1.60430049E+00  1.79686770E+01
  20   20   20     Po   84  --   2.61625999E+02  7.69492854E+01 -8.44241388E-01  1.79699678E+01
  21   21   21     Po   84  --   2.71293122E+02  8.16670812E+01  2.61966665E+00  1.80708973E+01
  22   22   22     Po   84  --   2.50851074E+02  7.88359657E+01  8.88067423E-01  1.79061506E+01
  23   23   23     Po   84  --   2.41712956E+02  7.74927549E+01 -2.93804201E+00  1.79531563E+01
  24   24   24     Po   84  --   2.84116975E+02  7.71256149E+01  1.24514423E+00  1.81590040E+01
  25   25   25     Po   84  --   2.61388910E+02  8.07229831E+01 -8.53438052E+00  1.79887737E+01
  26   26   26     Po   84  --   2.57500420E+02  7.88686251E+01 -1.70277610E+00  1.79836977E+01
  27   27   27     Po   84  --   2.86192051E+02  7.77817158E+01  1.10922931E+00  1.81916641E+01
  28   28   28     Po   84  --   2.77508445E+02  7.84001302E+01 -1.20001542E+00  1.82011287E+01
  29   29   29     Po   84  --   2.44576248E+02  8.34687978E+01 -7.35370167E+00  1.79629267E+01
  30   30   30     Po   84  --   2.67143400E+02  1.32408842E+02 -2.43459746E+01  1.80387665E+01
  31   31   31     Po   84  --   2.57954600E+02  7.89676314E+01  3.61984934E-01  1.80041992E+01
  32   32   32     Po   84  --   2.65488955E+02  7.71597814E+01 -3.62180642E+00  1.79910514E+01
  33   33   33     Po   84  --   2.66584515E+02  8.35227905E+01  5.09613257E+00  1.82558363E+01
  34   34   34     Po   84  --   2.78343055E+02  7.70661815E+01 -1.47609890E-01  1.79123184E+01
  35   35   35     Po   84  --   2.58824961E+02  8.54314061E+01 -9.16138181E+00  1.81347183E+01
  36   36   36     Po   84  --   2.94302799E+02  1.01685175E+02 -2.25265788E+00  1.81866388E+01
  37   37   37     Po   84  --   2.60909769E+02  7.68823329E+01  1.27888821E+01  1.79850153E+01
  38   38   38     Po   84  --   2.36724548E+02  7.69543217E+01  1.83508576E+00  1.79229458E+01
  39   39   39     Po   84  --   2.99329547E+02  8.30494137E+01 -1.03140464E+00  1.82095094E+01
  40   40   40     Po   84  --   2.65842828E+02  1.04200132E+02  1.74225116E+01  1.81129732E+01
------------------------------------------------------------------------------------------------
  Sum                            9.34209829E+03  2.75617099E+03  2.09645634E-11  5.91999991E+02
```

critic2 took 9.1 s, reading the grids included, with 16 threads (AMD EPYC).

The error bar is the size of the change in each element's mean. It covers the settings, but neither the functional nor the choice of how to divide space.

| Element | First run (e) | Lighter settings (e) | ± |
| --- | --- | --- | --- |
| Tl | +0.392 | +0.397 | 0.005 |
| Po | -0.062 | -0.062 | 0.000 |
| P | -0.208 | -0.211 | 0.003 |

Hirshfeld's rule divides space otherwise. It shares the density at each point among the atoms in proportion to their free, neutral densities, and usually gives smaller charges. Here it was applied to the smooth valence density of the first run.

```
* Integrated atomic properties
# Integrable properties 1 to 4
# Id   cp   ncp   Name  Z   mult     Volume            Pop             Lap          electrons
  1    1    1      P    15  --   1.36580228E+02  1.50100362E+01 -4.22966280E-02  5.03362925E+00
  2    2    2      P    15  --   1.36303399E+02  1.47434229E+01 -5.63759758E-02  5.04345499E+00
  3    3    3      P    15  --   1.36798589E+02  1.57802413E+01 -7.60283492E-02  5.03723466E+00
  4    4    4      P    15  --   1.37502917E+02  1.49708786E+01 -7.78690307E-02  5.04478702E+00
  5    5    5      P    15  --   1.37111042E+02  1.46546675E+01 -4.77785586E-02  5.03862260E+00
  6    6    6      P    15  --   1.38494298E+02  1.48636817E+01 -5.27433111E-02  5.03905356E+00
  7    7    7      P    15  --   1.41131385E+02  1.50851387E+01 -7.75973724E-02  5.07371113E+00
  8    8    8      P    15  --   1.43406228E+02  1.49360276E+01 -1.17053970E-01  5.09503914E+00
  9    9    9      Tl   81  --   2.69492825E+02  7.43627770E+01  2.87202957E-01  1.48821568E+01
  10   10   10     Tl   81  --   2.25849273E+02  7.76878775E+01  2.40054140E-01  1.49030758E+01
  11   11   11     Tl   81  --   2.77928176E+02  7.78263463E+01  2.47918484E-01  1.49254490E+01
  12   12   12     Tl   81  --   2.50902841E+02  7.47741314E+01  3.03012723E-01  1.48536836E+01
  13   13   13     Tl   81  --   2.48528682E+02  7.90338021E+01  2.69916565E-01  1.49226009E+01
  14   14   14     Tl   81  --   2.49781124E+02  7.50879681E+01  2.70894565E-01  1.49183231E+01
  15   15   15     Tl   81  --   2.29547924E+02  8.56878611E+01  2.52460389E-01  1.49201676E+01
  16   16   16     Tl   81  --   2.83711066E+02  7.38708680E+01  3.45970574E-01  1.48800690E+01
  17   17   17     Po   84  --   2.49800818E+02  8.34810901E+01 -1.00576469E-01  1.79974681E+01
  18   18   18     Po   84  --   2.63116529E+02  7.78157743E+01 -1.14199987E-01  1.80966545E+01
  19   19   19     Po   84  --   2.65461527E+02  9.51934408E+01 -4.70466295E-02  1.80044572E+01
  20   20   20     Po   84  --   2.54880164E+02  7.99805844E+01 -4.74758582E-02  1.79869452E+01
  21   21   21     Po   84  --   2.64703098E+02  8.86894568E+01 -9.02733877E-02  1.79663431E+01
  22   22   22     Po   84  --   2.50987779E+02  8.08597527E+01 -2.68003682E-02  1.79943288E+01
  23   23   23     Po   84  --   2.43804284E+02  7.72191226E+01 -2.84507460E-02  1.79517869E+01
  24   24   24     Po   84  --   2.71821788E+02  7.84182334E+01 -7.49325373E-02  1.80512166E+01
  25   25   25     Po   84  --   2.54960292E+02  8.20048074E+01 -6.24754942E-02  1.80102923E+01
  26   26   26     Po   84  --   2.51710461E+02  7.78530100E+01 -2.71465395E-02  1.79920370E+01
  27   27   27     Po   84  --   2.70966577E+02  8.10919593E+01 -1.12481936E-01  1.80524870E+01
  28   28   28     Po   84  --   2.64028108E+02  7.88623049E+01 -8.41584617E-02  1.80863169E+01
  29   29   29     Po   84  --   2.45668436E+02  3.38544005E+02 -6.45997711E-03  1.79562240E+01
  30   30   30     Po   84  --   2.60399395E+02  7.90665786E+01 -3.16940333E-02  1.80203663E+01
  31   31   31     Po   84  --   2.53178162E+02  7.73483451E+01 -5.22697053E-02  1.80139372E+01
  32   32   32     Po   84  --   2.55061295E+02  8.35354248E+01 -5.90960137E-02  1.79945197E+01
  33   33   33     Po   84  --   2.53579981E+02  8.00221997E+01 -1.23380670E-01  1.80774588E+01
  34   34   34     Po   84  --   2.70712752E+02  8.03822631E+01 -5.09714136E-02  1.80135416E+01
  35   35   35     Po   84  --   2.50156934E+02  8.08712892E+01 -1.15546088E-01  1.80140620E+01
  36   36   36     Po   84  --   2.78084217E+02  8.40964896E+01 -9.27194535E-02  1.80662245E+01
  37   37   37     Po   84  --   2.55998428E+02  7.79889972E+01 -5.68815147E-02  1.80131901E+01
  38   38   38     Po   84  --   2.37946665E+02  7.73192181E+01 -1.20382853E-02  1.79327253E+01
  39   39   39     Po   84  --   2.79322796E+02  8.10676958E+01 -1.10120163E-01  1.80458786E+01
  40   40   40     Po   84  --   2.52677806E+02  7.95821594E+01 -1.42491449E-01  1.80504814E+01
------------------------------------------------------------------------------------------------
  Sum                            9.34209829E+03  2.93966993E+03  2.01059104E-08  5.92000001E+02
```

critic2 took 34.6 s, reading the grids included, with 16 threads (AMD EPYC).

| Element | Valence | Mean N | Hirshfeld charge (e) | Bader charge (e) |
| --- | --- | --- | --- | --- |
| Tl | 15 | 14.901 | +0.099 | +0.392 |
| Po | 18 | 18.016 | -0.016 | -0.062 |
| P | 5 | 5.051 | -0.051 | -0.208 |

The nominal charges are oxidation states that were assumed with the composition, and not calculated, so they need not be this structure's. Against them the mean Bader charges are Tl +0.39 for +1 (39%), Po -0.06 for -2 (3%) and P -0.21 for +5 (the opposite sign).

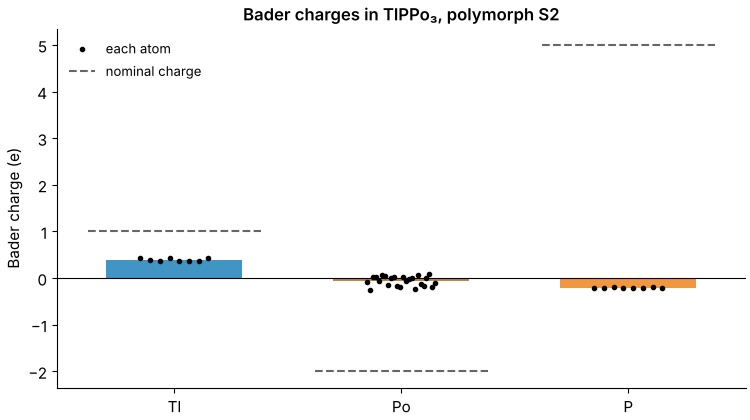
The Bader charge of each atom (dots) and each element's mean (bars), with the assumed nominal charges (dashed).

Neighbours are pairs with no third atom in the sphere that they span, and within 1.2 times either atom's nearest distance, with each distance scaled by the two covalent radii. A contact with under a fifth of the density of the densest one between the same elements is left out, as is one whose line dips twice. Along each pair's straight line the density of all electrons was interpolated, and its least value found. That lies close to the bond critical point of an unbent bond. It is low where closed shells touch, and higher where electrons are shared. Its place divides the distance into two radii.

| Pair | Distance (Å) | In the cell | Least density (e/Å³) | First radius (Å) | Second radius (Å) |
| --- | --- | --- | --- | --- | --- |
| P5–P8 | 2.168 | 1 | 0.826 | 1.11 | 1.06 |
| P1–P8 | 2.169 | 1 | 0.822 | 1.11 | 1.06 |
| P4–P5 | 2.173 | 1 | 0.825 | 1.09 | 1.09 |
| P6–P7 | 2.176 | 1 | 0.819 | 1.11 | 1.07 |
| P2–P7 | 2.177 | 1 | 0.816 | 1.11 | 1.07 |
| P3–P6 | 2.179 | 1 | 0.818 | 1.09 | 1.09 |
| P2–P3 | 2.180 | 1 | 0.817 | 1.09 | 1.09 |
| P1–P4 | 2.181 | 1 | 0.816 | 1.09 | 1.09 |
| Po24–P4 | 2.785 | 1 | 0.360 | 1.39 | 1.39 |
| Po3–P3 | 2.814 | 1 | 0.353 | 1.41 | 1.41 |
| Po18–P6 | 2.816 | 1 | 0.345 | 1.41 | 1.41 |
| Po9–P5 | 2.819 | 1 | 0.351 | 1.44 | 1.38 |
| Po21–P1 | 2.826 | 1 | 0.345 | 1.44 | 1.38 |
| Po6–P1 | 2.842 | 1 | 0.335 | 1.42 | 1.42 |
| Po4–P2 | 2.853 | 1 | 0.330 | 1.46 | 1.40 |
| Po6–P2 | 2.892 | 1 | 0.306 | 1.45 | 1.45 |
| Po15–P7 | 2.893 | 1 | 0.309 | 1.48 | 1.42 |
| Po16–P6 | 2.895 | 1 | 0.308 | 1.45 | 1.45 |
| Po18–P5 | 2.907 | 1 | 0.299 | 1.45 | 1.45 |
| Po24–P3 | 2.908 | 1 | 0.289 | 1.45 | 1.45 |
| Po10–P4 | 2.975 | 1 | 0.267 | 1.49 | 1.49 |
| Po22–P8 | 3.037 | 1 | 0.246 | 1.55 | 1.49 |
| Po12–Po5 | 3.057 | 1 | 0.309 | 1.50 | 1.56 |
| Po13–Po8 | 3.108 | 1 | 0.288 | 1.55 | 1.55 |
| Po10–Po23 | 3.120 | 1 | 0.283 | 1.53 | 1.59 |
| Po20–Po7 | 3.124 | 1 | 0.282 | 1.56 | 1.56 |
| Po11–Po22 | 3.146 | 1 | 0.274 | 1.60 | 1.54 |
| Po1–Po14 | 3.149 | 1 | 0.267 | 1.61 | 1.54 |
| Po4–Po5 | 3.199 | 1 | 0.251 | 1.57 | 1.63 |
| Po14–Po2 | 3.199 | 1 | 0.241 | 1.60 | 1.60 |
| Po14–Po19 | 3.216 | 1 | 0.238 | 1.58 | 1.64 |
| Po16–Po17 | 3.216 | 1 | 0.242 | 1.58 | 1.64 |
| Po18–Po6 | 3.228 | 1 | 0.235 | 1.61 | 1.61 |
| Po1–Po13 | 3.231 | 1 | 0.232 | 1.62 | 1.62 |
| Po1–Po15 | 3.231 | 1 | 0.238 | 1.65 | 1.58 |
| Po17–Po5 | 3.231 | 1 | 0.228 | 1.62 | 1.62 |
| Po20–Po8 | 3.232 | 1 | 0.229 | 1.62 | 1.62 |
| Po11–Po23 | 3.237 | 1 | 0.221 | 1.62 | 1.62 |
| Po21–Po9 | 3.238 | 1 | 0.231 | 1.62 | 1.62 |
| Po16–Po4 | 3.239 | 1 | 0.229 | 1.62 | 1.62 |
| Po19–Po7 | 3.240 | 1 | 0.227 | 1.62 | 1.62 |
| Po10–Po22 | 3.241 | 1 | 0.229 | 1.62 | 1.62 |
| Po16–Po4 | 3.241 | 1 | 0.229 | 1.62 | 1.62 |
| Po21–Po9 | 3.241 | 1 | 0.229 | 1.62 | 1.62 |
| Po17–Po5 | 3.248 | 1 | 0.217 | 1.62 | 1.62 |
| Po19–Po7 | 3.248 | 1 | 0.225 | 1.62 | 1.62 |
| Po19–Po21 | 3.249 | 1 | 0.232 | 1.66 | 1.59 |
| Po10–Po22 | 3.251 | 1 | 0.226 | 1.63 | 1.63 |
| Po12–Po22 | 3.252 | 1 | 0.220 | 1.56 | 1.69 |
| Po15–Po3 | 3.252 | 1 | 0.225 | 1.63 | 1.63 |
| Po15–Po3 | 3.253 | 1 | 0.225 | 1.63 | 1.63 |
| Po18–Po6 | 3.255 | 1 | 0.225 | 1.63 | 1.63 |
| Po1–Po13 | 3.256 | 1 | 0.222 | 1.63 | 1.63 |
| Po13–Po3 | 3.258 | 1 | 0.228 | 1.69 | 1.56 |
| Po11–Po23 | 3.262 | 1 | 0.214 | 1.63 | 1.63 |
| Po7–Po9 | 3.273 | 1 | 0.223 | 1.67 | 1.60 |
| Po14–Po2 | 3.288 | 1 | 0.207 | 1.64 | 1.64 |
| Po20–Po8 | 3.301 | 1 | 0.203 | 1.65 | 1.65 |
| Po2–Po7 | 3.347 | 1 | 0.191 | 1.71 | 1.64 |
| Po13–Po2 | 3.392 | 1 | 0.178 | 1.66 | 1.73 |
| Po19–Po8 | 3.618 | 1 | 0.120 | 1.85 | 1.77 |
| Po1–Po20 | 3.623 | 1 | 0.118 | 1.81 | 1.81 |
| Po11–Po7 | 3.658 | 1 | 0.114 | 1.79 | 1.87 |
| Po19–Po23 | 3.709 | 1 | 0.105 | 1.85 | 1.85 |
| Po1–Po17 | 3.771 | 1 | 0.094 | 1.89 | 1.89 |
| Tl2–P7 | 3.188 | 1 | 0.157 | 1.59 | 1.59 |
| Tl4–P8 | 3.284 | 1 | 0.132 | 1.61 | 1.67 |
| Tl2–P8 | 3.301 | 1 | 0.121 | 1.65 | 1.65 |
| Tl4–P7 | 3.478 | 1 | 0.087 | 1.74 | 1.74 |
| Tl6–Po2 | 3.340 | 1 | 0.165 | 1.57 | 1.77 |
| Tl3–Po8 | 3.349 | 1 | 0.163 | 1.57 | 1.77 |
| Tl5–Po2 | 3.352 | 1 | 0.158 | 1.58 | 1.78 |
| Tl3–Po17 | 3.377 | 1 | 0.155 | 1.59 | 1.79 |
| Tl5–Po23 | 3.388 | 1 | 0.153 | 1.59 | 1.80 |
| Tl7–Po12 | 3.414 | 1 | 0.152 | 1.60 | 1.81 |
| Tl2–Po4 | 3.418 | 1 | 0.145 | 1.61 | 1.81 |
| Tl5–Po14 | 3.420 | 1 | 0.145 | 1.61 | 1.81 |
| Tl1–Po22 | 3.421 | 1 | 0.135 | 1.64 | 1.78 |
| Tl2–Po12 | 3.427 | 1 | 0.148 | 1.64 | 1.78 |
| Tl3–Po20 | 3.446 | 1 | 0.134 | 1.62 | 1.83 |
| Tl8–Po15 | 3.491 | 1 | 0.129 | 1.64 | 1.85 |
| Tl6–Po14 | 3.519 | 1 | 0.120 | 1.65 | 1.87 |
| Tl6–Po3 | 3.523 | 1 | 0.126 | 1.66 | 1.87 |
| Tl1–Po6 | 3.524 | 1 | 0.122 | 1.66 | 1.87 |
| Tl1–Po4 | 3.530 | 1 | 0.117 | 1.69 | 1.84 |
| Tl2–Po24 | 3.530 | 1 | 0.122 | 1.66 | 1.87 |
| Tl3–Po11 | 3.530 | 1 | 0.121 | 1.69 | 1.84 |
| Tl7–Po16 | 3.530 | 1 | 0.118 | 1.66 | 1.87 |
| Tl7–Po10 | 3.538 | 1 | 0.122 | 1.66 | 1.88 |
| Tl7–Po24 | 3.548 | 1 | 0.119 | 1.67 | 1.88 |
| Tl7–Po17 | 3.588 | 1 | 0.109 | 1.69 | 1.90 |
| Tl8–Po8 | 3.593 | 1 | 0.104 | 1.69 | 1.90 |
| Tl8–Po20 | 3.613 | 1 | 0.104 | 1.70 | 1.91 |
| Tl4–Po24 | 3.618 | 1 | 0.107 | 1.70 | 1.92 |
| Tl8–Po6 | 3.619 | 1 | 0.103 | 1.70 | 1.92 |
| Tl4–Po21 | 3.623 | 1 | 0.103 | 1.70 | 1.92 |
| Tl1–Po10 | 3.628 | 1 | 0.096 | 1.74 | 1.89 |
| Tl5–Po12 | 3.648 | 1 | 0.101 | 1.71 | 1.93 |
| Tl8–Po9 | 3.674 | 1 | 0.093 | 1.73 | 1.95 |
| Tl5–Po17 | 3.675 | 1 | 0.096 | 1.73 | 1.95 |
| Tl6–Po24 | 3.675 | 1 | 0.096 | 1.76 | 1.91 |
| Tl4–Po9 | 3.681 | 1 | 0.092 | 1.73 | 1.95 |
| Tl7–Po12 | 3.713 | 1 | 0.092 | 1.75 | 1.97 |
| Tl1–Po16 | 3.715 | 1 | 0.088 | 1.75 | 1.97 |
| Tl1–Po23 | 3.715 | 1 | 0.086 | 1.75 | 1.97 |
| Tl1–Po11 | 3.731 | 1 | 0.086 | 1.75 | 1.98 |
| Tl8–Po21 | 3.745 | 1 | 0.083 | 1.76 | 1.98 |
| Tl6–Po9 | 3.772 | 1 | 0.081 | 1.77 | 2.00 |
| Tl4–Po15 | 3.831 | 1 | 0.074 | 1.80 | 2.03 |
| Tl6–Po21 | 3.835 | 1 | 0.075 | 1.80 | 2.03 |
| Tl2–Po24 | 3.845 | 1 | 0.074 | 1.81 | 2.04 |
| Tl3–Po23 | 3.850 | 1 | 0.068 | 1.85 | 2.00 |
| Tl2–Po16 | 3.881 | 1 | 0.068 | 1.82 | 2.06 |
| Tl1–Po18 | 3.882 | 1 | 0.067 | 1.82 | 2.06 |
| Tl3–Po5 | 3.891 | 1 | 0.061 | 1.87 | 2.02 |
| Tl5–Po12 | 3.899 | 1 | 0.067 | 1.83 | 2.07 |
| Tl3–Po16 | 3.902 | 1 | 0.065 | 1.87 | 2.03 |
| Tl8–Po18 | 3.921 | 1 | 0.064 | 1.84 | 2.08 |
| Tl6–Po15 | 3.950 | 1 | 0.060 | 1.86 | 2.09 |
| Tl4–Po24 | 3.956 | 1 | 0.061 | 1.86 | 2.10 |
| Tl8–Po3 | 3.994 | 1 | 0.054 | 1.88 | 2.12 |
| Tl5–Po10 | 4.013 | 1 | 0.058 | 1.89 | 2.13 |
| Tl5–Tl7 | 3.416 | 1 | 0.104 | 1.71 | 1.71 |
| Tl2–Tl7 | 3.486 | 1 | 0.094 | 1.74 | 1.74 |
| Tl4–Tl6 | 3.591 | 1 | 0.078 | 1.80 | 1.80 |
| Tl1–Tl3 | 3.660 | 1 | 0.069 | 1.83 | 1.83 |
| Tl2–Tl4 | 3.718 | 1 | 0.059 | 1.86 | 1.86 |
| Tl4–Tl6 | 3.799 | 1 | 0.053 | 1.90 | 1.90 |
| Tl2–Tl7 | 4.037 | 1 | 0.040 | 2.02 | 2.02 |

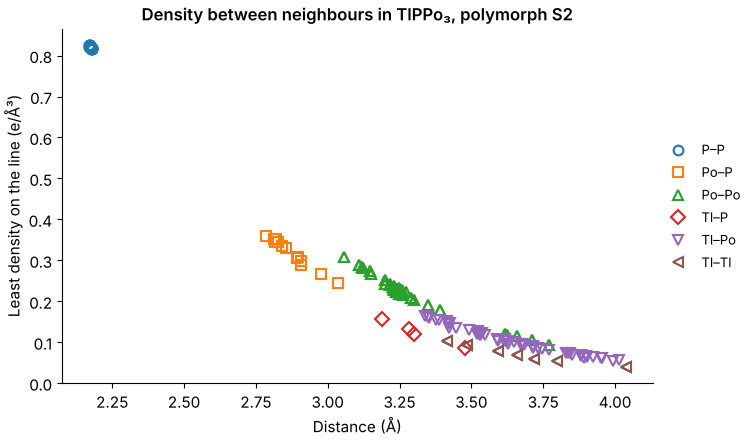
The least electron density on the straight line between each pair of neighbours, against their distance.

This is the density in e/Å³ along the densest contact of each pair of elements, against the share of the way from the first atom to the second.

| Share | P–P, 2.17 Å | Po–P, 2.79 Å | Po–Po, 3.06 Å | Tl–P, 3.19 Å | Tl–Po, 3.34 Å | Tl–Tl, 3.42 Å |
| --- | --- | --- | --- | --- | --- | --- |
| 0.15 | 13.3 | 24.4 | 19 | 15.4 | 13.5 | 12.6 |
| 0.20 | 3.45 | 9.87 | 6.71 | 5.86 | 4.85 | 4.39 |
| 0.25 | 1.38 | 3.73 | 2.41 | 2.21 | 1.77 | 1.6 |
| 0.30 | 1 | 1.57 | 1.09 | 0.928 | 0.74 | 0.682 |
| 0.35 | 0.919 | 0.811 | 0.639 | 0.451 | 0.366 | 0.336 |
| 0.40 | 0.875 | 0.513 | 0.441 | 0.256 | 0.22 | 0.188 |
| 0.45 | 0.843 | 0.393 | 0.347 | 0.176 | 0.17 | 0.124 |
| 0.50 | 0.827 | 0.36 | 0.311 | 0.157 | 0.17 | 0.104 |
| 0.55 | 0.834 | 0.382 | 0.322 | 0.179 | 0.211 | 0.119 |
| 0.60 | 0.858 | 0.451 | 0.394 | 0.241 | 0.297 | 0.179 |
| 0.65 | 0.895 | 0.565 | 0.578 | 0.349 | 0.459 | 0.324 |
| 0.70 | 0.974 | 0.706 | 1.04 | 0.509 | 0.784 | 0.671 |
| 0.75 | 1.35 | 0.86 | 2.4 | 0.701 | 1.63 | 1.6 |
| 0.80 | 3.44 | 1.23 | 6.73 | 0.929 | 4.52 | 4.41 |
| 0.85 | 13.3 | 4.09 | 18.9 | 2.12 | 14.4 | 12.6 |

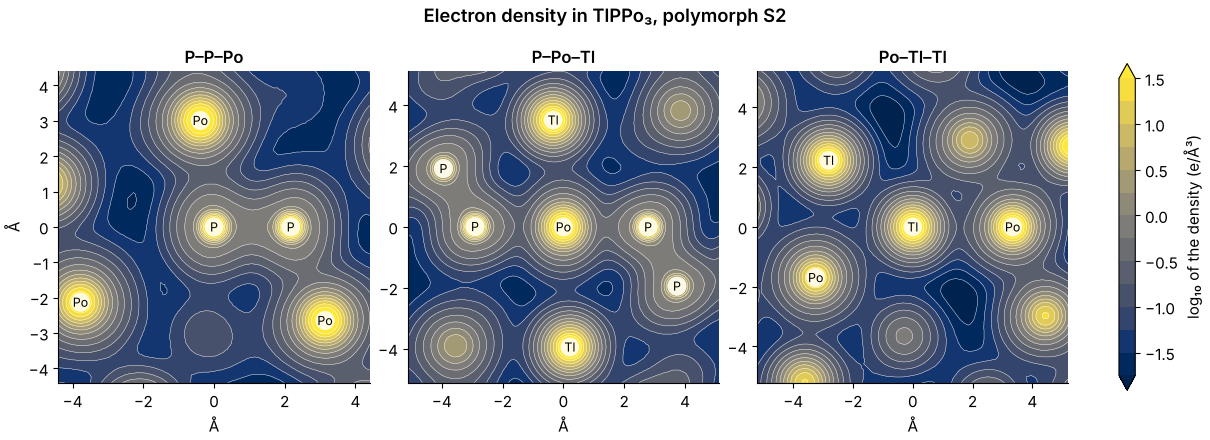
The density of all electrons in planes through P–P–Po, P–Po–Tl and Po–Tl–Tl, with contours a quarter of a decade apart. Atoms within 0.35 Å of a plane are labelled.

The electron localisation function, ELF, is near 1 where electrons pair, 0.5 in a uniform gas, and near 0 between closed shells. It was found from the smooth valence orbitals on a grid of 40×84×98 points, so it is only qualitative near a nucleus, and means nothing inside the cores. These are its values along the same lines.

| Share | P–P | Po–P | Po–Po | Tl–P | Tl–Po | Tl–Tl |
| --- | --- | --- | --- | --- | --- | --- |
| 0.25 | 0.67 | 0.28 | 0.40 | 0.27 | 0.30 | 0.33 |
| 0.30 | 0.81 | 0.42 | 0.53 | 0.39 | 0.38 | 0.42 |
| 0.35 | 0.87 | 0.42 | 0.52 | 0.36 | 0.31 | 0.38 |
| 0.40 | 0.89 | 0.35 | 0.53 | 0.26 | 0.22 | 0.30 |
| 0.45 | 0.89 | 0.36 | 0.56 | 0.19 | 0.21 | 0.18 |
| 0.50 | 0.89 | 0.48 | 0.51 | 0.22 | 0.31 | 0.10 |
| 0.55 | 0.88 | 0.65 | 0.44 | 0.42 | 0.50 | 0.14 |
| 0.60 | 0.87 | 0.80 | 0.37 | 0.72 | 0.59 | 0.25 |
| 0.65 | 0.84 | 0.89 | 0.40 | 0.87 | 0.57 | 0.35 |
| 0.70 | 0.77 | 0.91 | 0.45 | 0.92 | 0.57 | 0.41 |
| 0.75 | 0.61 | 0.90 | 0.35 | 0.92 | 0.51 | 0.33 |

| Pair | Mean ELF where the density is least |
| --- | --- |
| P–P | 0.89 |
| Po–P | 0.47 |
| Po–Po | 0.39 |
| Tl–P | 0.16 |
| Tl–Po | 0.15 |
| Tl–Tl | 0.07 |

Its maxima above 0.6 that lie over 0.45 Å from every nucleus mark bonding pairs, lone pairs, or the closed outer shell of an anion or a cation. One this close to a heavy atom can lie inside its core. In a void with almost no density the function is unreliable. Those over 0.5 Å beyond the nearest atom's covalent radius aren't listed. This is the highest beside each site.

| Nearest site | ELF | Fractional position | Distance (Å) | Next nearest | Its distance (Å) |
| --- | --- | --- | --- | --- | --- |
| P7 | 0.95 | 0.950 0.429 0.061 | 0.90 | Tl2 | 2.57 |
| P8 | 0.94 | 0.025 0.702 0.031 | 0.84 | P1 | 2.60 |
| P3 | 0.93 | 0.425 0.417 0.061 | 0.83 | Po24 | 2.08 |
| P4 | 0.93 | 0.525 0.774 0.969 | 0.84 | Po10 | 2.17 |
| P5 | 0.93 | 0.875 0.917 0.082 | 0.78 | Po18 | 2.13 |
| P2 | 0.93 | 0.575 0.202 0.010 | 0.83 | Po6 | 2.08 |
| P1 | 0.92 | 0.375 0.917 0.082 | 0.79 | Po6 | 2.06 |
| P6 | 0.92 | 0.075 0.202 0.010 | 0.83 | Po18 | 2.00 |
| Po3 | 0.79 | 0.375 0.214 0.224 | 1.46 | Tl8 | 3.09 |
| Po18 | 0.78 | 0.950 0.024 0.959 | 1.45 | Tl1 | 2.89 |
| Po16 | 0.77 | 0.050 0.190 0.806 | 1.47 | Tl1 | 2.86 |
| Po4 | 0.76 | 0.625 0.190 0.796 | 1.43 | Tl1 | 2.71 |
| Po15 | 0.75 | 0.000 0.464 0.255 | 1.52 | Tl4 | 2.64 |
| Po21 | 0.75 | 0.325 0.952 0.265 | 1.42 | Tl8 | 2.81 |
| Po10 | 0.75 | 0.575 0.940 0.888 | 1.51 | Tl1 | 2.76 |
| Po9 | 0.75 | 0.900 0.952 0.265 | 1.46 | Tl8 | 2.55 |
| Po11 | 0.75 | 0.925 0.774 0.622 | 1.46 | Po7 | 3.22 |
| Po14 | 0.74 | 0.125 0.595 0.357 | 1.51 | Tl6 | 2.53 |
| Po20 | 0.74 | 0.900 0.107 0.561 | 1.56 | Tl3 | 2.56 |
| Po6 | 0.74 | 0.450 0.095 0.143 | 1.46 | Tl8 | 2.55 |
| Po23 | 0.74 | 0.550 0.012 0.694 | 1.54 | Tl3 | 2.88 |
| Po8 | 0.74 | 0.375 0.083 0.357 | 1.49 | Tl8 | 2.70 |
| Po12 | 0.71 | 0.000 0.619 0.673 | 1.48 | Tl5 | 2.72 |
| Po24 | 0.70 | 0.250 0.560 0.051 | 1.44 | Tl2 | 2.71 |
| Po17 | 0.69 | 0.175 0.274 0.592 | 1.45 | Tl3 | 2.49 |
| Po2 | 0.69 | 0.675 0.583 0.541 | 1.39 | Tl5 | 2.49 |
| Po22 | 0.66 | 0.025 0.917 0.888 | 1.43 | Tl1 | 2.41 |
| Po5 | 0.64 | 0.675 0.262 0.622 | 1.41 | Tl3 | 3.00 |
| Po13 | 0.64 | 0.500 0.393 0.510 | 1.35 | Po5 | 2.88 |
| Po19 | 0.63 | 0.300 0.917 0.520 | 1.37 | Po23 | 2.90 |
| Po7 | 0.63 | 0.775 0.869 0.541 | 1.39 | Po11 | 2.50 |
| Po1 | 0.61 | 0.950 0.333 0.510 | 1.40 | Po17 | 2.79 |

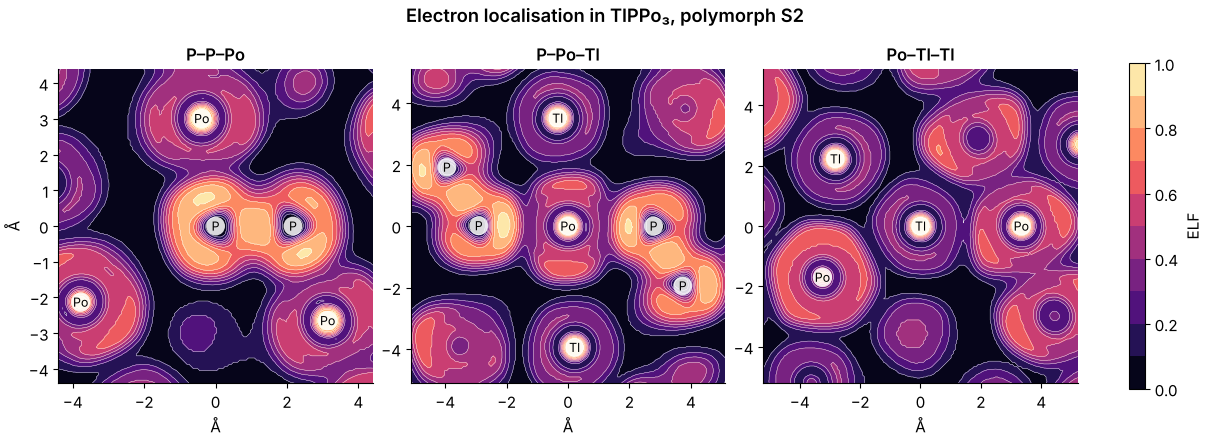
The electron localisation function of the valence electrons in planes through P–P–Po, P–Po–Tl and Po–Tl–Tl. Atoms within 0.35 Å of a plane are labelled, and values inside their cores mean nothing. Any specks or ragged edges where the density is low are numerical noise.

VASP averages an electron's electrostatic energy in the smooth density over a small sphere round each nucleus. Between atoms of one element, a lower energy tends to bind the core electrons more tightly. It isn't a core level, which also feels exchange and correlation, and the true shape of the atom's own shells inside its sphere. So calculated core levels can split by more or less. These are VASP's values in eV, with the atoms in order of atomic number.

```
 average (electrostatic) potential at core
       1-136.1913       2-136.1608       3-136.1542       4-136.0854       5-136.1428
       6-136.1812       7-135.9157       8-135.7559       9 -56.6918      10 -56.5661
      11 -56.4923      12 -56.7856      13 -56.4183      14 -56.5394      15 -56.5416
      16 -56.5295      17 -66.3696      18 -65.8561      19 -66.1782      20 -66.3661
      21 -66.4100      22 -66.0958      23 -66.5633      24 -66.1041      25 -66.1663
      26 -66.2834      27 -66.0507      28 -65.8315      29 -66.5810      30 -66.2092
      31 -66.1706      32 -66.3082      33 -65.9583      34 -65.9808      35 -66.2623
      36 -66.0210      37 -66.1383      38 -66.5556      39 -66.1079      40 -65.9282
```

| Site | Energy at the core (eV) | Below the element's mean (eV) | Madelung potential of the Bader charges (V) | Of the nominal charges (V) |
| --- | --- | --- | --- | --- |
| Tl1 | -56.692 | +0.12 | -1.80 | +9.66 |
| Tl2 | -56.566 | 0.00 | -1.70 | +52.59 |
| Tl3 | -56.492 | -0.08 | -2.00 | -54.70 |
| Tl4 | -56.786 | +0.22 | -1.85 | +46.15 |
| Tl5 | -56.418 | -0.15 | -2.10 | -56.64 |
| Tl6 | -56.539 | -0.03 | -1.35 | -3.71 |
| Tl7 | -56.542 | -0.03 | -1.06 | +5.66 |
| Tl8 | -56.529 | -0.04 | -2.55 | -6.32 |
| Po1 | -66.370 | +0.18 | +0.02 | -46.00 |
| Po2 | -65.856 | -0.33 | +1.45 | -45.27 |
| Po3 | -66.178 | -0.01 | -0.25 | +30.11 |
| Po4 | -66.366 | +0.18 | +0.25 | +33.29 |
| Po5 | -66.410 | +0.22 | +0.08 | -37.62 |
| Po6 | -66.096 | -0.09 | -1.05 | +79.07 |
| Po7 | -66.563 | +0.38 | -1.00 | -48.05 |
| Po8 | -66.104 | -0.08 | +0.48 | -44.67 |
| Po9 | -66.166 | -0.02 | -0.05 | +26.35 |
| Po10 | -66.283 | +0.10 | +0.15 | +31.83 |
| Po11 | -66.051 | -0.14 | +1.09 | -34.01 |
| Po12 | -65.832 | -0.36 | +2.09 | -10.03 |
| Po13 | -66.581 | +0.39 | -0.76 | -46.27 |
| Po14 | -66.209 | +0.02 | +0.06 | -44.24 |
| Po15 | -66.171 | -0.02 | +0.17 | +29.76 |
| Po16 | -66.308 | +0.12 | +0.38 | +32.47 |
| Po17 | -65.958 | -0.23 | +1.58 | -36.74 |
| Po18 | -65.981 | -0.21 | -1.10 | +79.15 |
| Po19 | -66.262 | +0.07 | +0.19 | -47.46 |
| Po20 | -66.021 | -0.17 | +0.60 | -46.85 |
| Po21 | -66.138 | -0.05 | -0.15 | +24.88 |
| Po22 | -66.556 | +0.37 | -0.38 | +31.20 |
| Po23 | -66.108 | -0.08 | +1.28 | -32.40 |
| Po24 | -65.928 | -0.26 | +0.94 | +93.45 |
| P1 | -136.191 | +0.12 | -0.33 | +57.13 |
| P2 | -136.161 | +0.09 | +0.02 | +58.98 |
| P3 | -136.154 | +0.08 | -0.23 | +60.67 |
| P4 | -136.085 | +0.01 | -0.26 | +61.28 |
| P5 | -136.143 | +0.07 | -0.37 | +57.31 |
| P6 | -136.181 | +0.11 | -0.17 | +58.62 |
| P7 | -135.916 | -0.16 | +0.09 | +63.79 |
| P8 | -135.756 | -0.32 | +0.25 | +64.57 |

The Madelung potentials are Ewald sums over point charges at the other nuclei. A higher one binds electrons more tightly, but it leaves out the atom's own charge and the shapes of its neighbours, so it need not follow small shifts. Their energy, E = ½ Σ qV, is -0.10 eV per atom with the Bader charges and 30.76 with the nominal ones.
